# Isotope shifts of the vibrations: Ba3Ta4Ga13, polymorph F1-6

Ba3Ta4Ga13 is treated as an alloy, with no charges.

The modes are from r²SCAN+rVV10, in our DFT code. The log of the vibrations tells of the occupations.

Changing an isotope changes the masses and leaves the force constants alone, so the shifts show which atoms each line belongs to. The dynamical matrix was built again from the force constants that were calculated for the vibrations at Γ, with each of the elements below in turn given another mass, and modes were paired by the overlap of their eigenvectors. A star marks a pair whose squared overlap is under 0.7, where the new mass mixes neighbouring modes and the shift means little. The masses are physical constants.

| Element | Usual mass (amu) | Substituted mass (amu) |
| --- | --- | --- |
| Ga | 69.723 | 70.925 |
| Ba | 137.327 | 133.905 |

| cm⁻¹ | Symmetry | Ga's share (%), and shift with ⁷¹Ga (cm⁻¹) | Ba's share (%), and shift with ¹³⁴Ba (cm⁻¹) |
| --- | --- | --- | --- |
| 25.2 | A′ | 42, -0.09 | 22, 0.07 |
| 30.0 | A″ | 48, -0.12 | 25, 0.09 |
| 31.3 | A′ | 62, -0.17 | 30, 0.12 |
| 38.1 | A″ | 61, -0.20 | 31, 0.15 |
| 41.9 | A′ | 57, -0.21 | 21, 0.11 |
| 44.4 | A′ | 43, -0.16 | 15, 0.08 |
| 51.3 | A′ | 52, -0.23 | 20, 0.13 |
| 52.6 | A′ | 60, -0.27 | 19, 0.12 |
| 55.0 | A″ | 86, -0.41 | 9, 0.06 |
| 57.7 | A′ | 90, -0.44 | 7, 0.05 |
| 58.8 | A′ | 63, -0.32 | 25, 0.19 |
| 63.3 | A″ | 56, -0.31 | 38, 0.30 |
| 66.0 | A′ | 80, -0.46 | 18, 0.13 |
| 67.0 | A″ | 47, -0.27 | 22, 0.17 |
| 68.0 | A′ | 42, -0.24 | 49, 0.43 |
| 69.9 | A′ | 53, -0.32 | 44, 0.39 |
| 71.3 | A″ | 21, -0.13 | 71, 0.65 |
| 72.2 | A′ | 36, -0.23 | 58, 0.50 |
| 72.4 | A′ | 35, -0.22 | 61, 0.58 |
| 74.9 | A″ | 74, -0.51 | 6, 0.05 |
| 75.2 | A″ | 72, -0.43 | 17, 0.17 |
| 76.4 | A′ | 38, -0.25 | 46, 0.42 |
| 78.9 | A′ | 37, -0.25 | 37, 0.36 |
| 80.1 | A″ | 98, -0.67 | 2, 0.02 |
| 80.8 | A′ | 32, -0.22 | 52, 0.54 |
| 81.0 | A″ | 35, -0.24 | 49, 0.48 |
| 83.8 | A′ | 55, -0.39 | 35, 0.37 |
| 84.3 | A″ | 42, -0.30 | 38, 0.40 |
| 85.0 | A′ | 49, -0.36 | 43, 0.46 |
| 87.3 | A″ | 33, -0.25 | 46, 0.52 |
| 89.1 | A′ | 76, -0.59 | 18, 0.20 |
| 89.9 | A′ | 49, -0.37 | 23, 0.27 |
| 91.4 | A″ | 51, -0.39 | 41, 0.49 |
| 92.4 | A′ | 64, -0.51 | 29, 0.33 |
| 94.3 | A′ | 77, -0.61 | 16, 0.22 |
| 95.9 | A″ | 46, -0.38 | 13, 0.15 |
| 98.2 | A′ | 53, -0.44 | 44, 0.55 |
| 99.5 | A″ | 41, -0.36 | 43, 0.43 |
| 100.2 | A″ | 47, -0.40 | 14, 0.28 |
| 100.4 | A′ | 75, -0.65 | 23, 0.29 |
| 102.1 | A′ | 62, -0.54 | 8, 0.11 |
| 103.6 | A″ | 78, -0.71 | 7, 0.11 |
| 104.8 | A″ | 51, -0.43 | 20, 0.28 |
| 105.7 | A′ | 72, -0.65 | 21, 0.27 |
| 105.8 | A′ | 68, -0.61 | 27, 0.38 |
| 107.1 | A′ | 73, -0.67 | 16, 0.22 |
| 108.2 | A″ | 93, -0.86 | 3, 0.04 |
| 108.6 | A″ | 72, -0.66 | 27, 0.39 |
| 110.3 | A′ | 75, -0.71 | 14, 0.19 |
| 111.2 | A′ | 72, -0.67 | 13, 0.17 |
| 112.6 | A′ | 68, -0.65 | 21, 0.29 |
| 113.5 | A′ | 57, -0.56 | 23, 0.34 |
| 114.5 | A′ | 47, -0.46 | 43, 0.61 |
| 115.2 | A″ | 71, -0.69 | 27, 0.40 |
| 116.9 | A′ | 66, -0.66 | 19, 0.32 |
| 118.5 | A′ | 59, -0.60 | 29, 0.44 |
| 120.1 | A′ | 68, -0.69 | 7, 0.12 |
| 122.0 | A′ | 87, -0.91 | 6, 0.10 |
| 122.5 | A′ | 58, -0.60 | 8, 0.14 |
| 124.7 | A′ | 45, -0.51 | 4, 0.06 |
| 125.3 | A″ | 73, -0.77 | 3, 0.05 |
| 128.9 | A′ | 66, -0.71 | 7, 0.11 |
| 129.5 | A′ | 72, -0.78 | 11, 0.17 |
| 132.2 | A′ | 53, -0.59 | 17, 0.31 |
| 134.0 | A″ | 72, -0.84 | 12, 0.20 |
| 135.7 | A″ | 54, -0.62 | 4, 0.07 |
| 137.3 | A′ | 49, -0.60 | 6, 0.11 |
| 139.5 | A′ | 55, -0.66 | 4, 0.08 |
| 142.6 | A′ | 66, -0.82 | 4, 0.08 |
| 143.4 | A′ | 71, -0.86 | 6, 0.10 |
| 144.8 | A″ | 54, -0.68 | 3, 0.06 |
| 144.9 | A′ | 63, -0.81 | 4, 0.09 |
| 145.7 | A″ | 74, -0.91 | 3, 0.06 |
| 146.7 | A′ | 68, -0.80 | 2, 0.04 |
| 149.8 | A′ | 69, -0.89 | 6, 0.11 |
| 152.0 | A′ | 68, -0.88 | 12, 0.22 |
| 153.5 | A′ | 46, -0.59 | 5, 0.11 |
| 153.5 | A″ | 64, -0.83 | 1, 0.02 |
| 157.0 | A′ | 58, -0.93 | 13, 0.25 |
| 158.0 | A′ | 73, -0.81 | 7, 0.17 |
| 161.6 | A′ | 76, -1.07 | 8, 0.17 |
| 163.4 | A′ | 73, -1.00 | 2, 0.03 |
| 164.8 | A′ | 74, -1.03 | 1, 0.02 |
| 165.8 | A″ | 39, -0.55 | 1, 0.01 |
| 169.1 | A′ | 66, -1.01 | 4, 0.09 |
| 170.7 | A′ | 31, -0.46 | 1, 0.01 |
| 171.5 | A′ | 54, -0.80 | 2, 0.05 |
| 172.3 | A′ | 64, -0.85 | 4, 0.10 |
| 174.6 | A″ | 98, -1.45 | 2, 0.04 |
| 175.1 | A″ | 72, -1.20 | 0, 0.01 |
| 175.6 | A″ | 88, -1.21 | 2, 0.05 |
| 178.2 | A″ | 36, -0.50 | 0, 0.00 |
| 179.6 | A′ | 56, -0.84 | 1, 0.03 |
| 181.3 | A″ | 100, -1.54 | 0, 0.00 |
| 181.9 | A′ | 74, -1.14 | 1, 0.02 |
| 182.1 | A″ | 100, -1.55 | 0, 0.00 |
| 183.9 | A′ | 98, -1.53 | 2, 0.04 |
| 186.5 | A′ | 97, -1.54 | 2, 0.05 |
| 189.9 | A′ | 79, -1.27 | 2, 0.04 |
| 190.6 | A′ | 98, -1.59 | 1, 0.03 |
| 192.6 | A′ | 91, -1.48 | 4, 0.10 |
| 198.5 | A′ | 79, -1.34 | 0, 0.01 |
| 200.0 | A′ | 85, -1.43 | 0, 0.01 |
| 204.0 | A′ | 76, -1.30 | 0, 0.01 |
| 206.3 | A′ | 79, -1.37 | 1, 0.02 |
| 210.4 | A″ | 82, -1.47 | 0, 0.00 |
| 211.0 | A″ | 93, -1.66 | 0, 0.00 |
| 212.8 | A′ | 84, -1.56 | 0, 0.01 |
| 214.2 | A′ | 87, -1.62 | 1, 0.02 |
| 214.7 | A′ | 93, -1.65 | 1, 0.02 |
| 215.5 | A′ | 82, -1.48 | 1, 0.02 |
| 222.3 | A″ | 85, -1.60 | 0, 0.00 |
| 222.3 | A′ | 78, -1.47 | 0, 0.00 |
| 227.4 | A″ | 76, -1.47 | 0, 0.00 |
| 235.5 | A″ | 72, -1.44 | 0, 0.01 |
| 246.6 | A′ | 85, -1.77 | 0, 0.00 |
| 253.0 | A′ | 81, -1.74 | 0, 0.00 |

For a small change of mass, or a mode that the element dominates, and unless the mode mixes with a near one of its own symmetry, a shift is close to ω[√(1 − s(1 − m/m′)) − 1], where m and m′ are the two masses and s is the element's share of the kinetic energy. That is exact for a diatomic molecule, and for any mode to first order in the change of mass. For the mode at 247 cm⁻¹ (A′) with ⁷¹Ga that is 246.6 × [√(1 − 0.847 × 0.0169) − 1] = -1.78 cm⁻¹, against -1.77 from the whole matrix. The shifts are harmonic, and leave out the change of volume and the disorder of a mixture of isotopes.

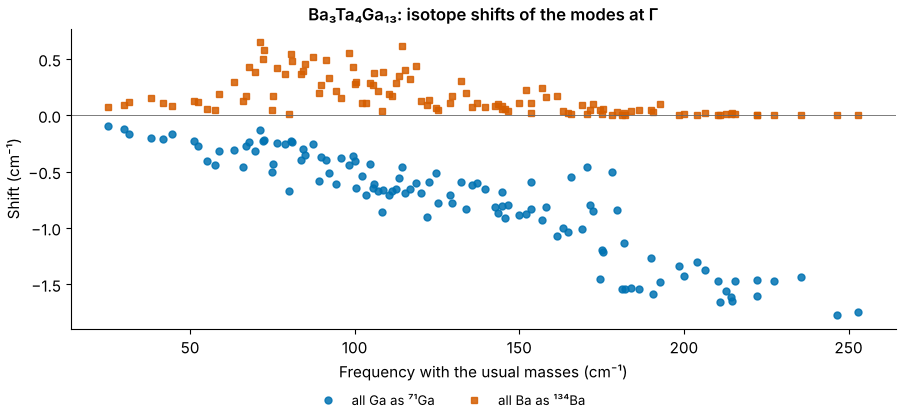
How far each real mode at Γ of polymorph F1-6 of Ba3Ta4Ga13 moves when all atoms of one element are given another isotope's mass.
